# Inelastic neutron scattering: Rb3Li2Tl2Ag2Sb9O27, polymorph F1

The nominal charges in Rb3Li2Tl2Ag2Sb9O27 are Rb +1, Li +1, Tl +1, Ag +1, Sb +5 and O -2.

The phonons here are calculated in the learned interatomic potential that was used for the structure search.

A neutron that creates a phonon loses that phonon's energy, so the scattering at each momentum transfer Q maps the spectrum. For one mode of angular frequency ω and eigenvector e, the strength is |Σ b·exp(−Q·U·Q/2)·(Q·e)/√m|²·(n + 1)·ħ/(2ω). Σ runs over the primitive cell's N atoms, b is the natural element's coherent scattering length in pymatgen's table, U the atom's mean square displacement, m its mass and n the mode's occupation. The dynamical matrix is taken at Q with the atoms' positions in its phases, so e already holds the phase factor through which the atoms interfere. S(Q, E) is the sum of the strengths in an energy bin, averaged over the directions of Q, and divided by N and by the bin's width. Modes under 0.1 THz are left out.

Polymorph F1 is an ensemble of orderings. This covers ordering F1-1 (P1, 45 atoms) and ordering F1-12 (P1, 45 atoms), which stand for 78% and 22% of its weight at 300 K, each for itself and for any uncalculated orderings that are assigned to it.

## Ordering F1-1

The phonons are the learned potential's, from a supercell of 2925 atoms. In each of 40 shells of Q, 0.25 1/Å thick, 100 vectors were drawn at random. The table gives S(Q, E) in thousandths of fm² per meV and atom, averaged over ranges of Q in 1/Å. Empty rows are skipped. Below the optical modes the scattering comes from few of the vectors, and is the least sure. Warming fills the low modes, but its thermal factor also weakens every one-phonon line, so the warm spectrum can lie under the cold one at high energies.

| Energy (meV) | 20 K, Q 0 to 2 | 20 K, Q 2 to 4 | 20 K, Q 4 to 6 | 20 K, Q 6 to 8 | 20 K, Q 8 to 10 | 300 K, Q 2 to 10 |
| --- | --- | --- | --- | --- | --- | --- |
| 0.0 to 2.6 | 0.1 | 4.8 | 5.7 | 19.0 | 26.8 | 93.6 |
| 2.6 to 5.2 | 1.7 | 24.6 | 56.8 | 99.7 | 163.9 | 281.0 |
| 5.2 to 7.8 | 2.3 | 24.9 | 60.2 | 115.4 | 168.7 | 226.9 |
| 7.8 to 10.4 | 2.2 | 22.7 | 54.6 | 106.8 | 158.1 | 173.4 |
| 10.4 to 13.0 | 2.3 | 20.4 | 49.7 | 99.2 | 140.5 | 132.5 |
| 13.0 to 15.6 | 1.4 | 13.9 | 36.7 | 69.4 | 99.3 | 87.8 |
| 15.6 to 18.2 | 1.1 | 12.3 | 26.9 | 51.7 | 76.3 | 61.6 |
| 18.2 to 20.8 | 0.6 | 8.5 | 14.9 | 34.7 | 49.0 | 37.4 |
| 20.8 to 23.4 | 0.5 | 6.1 | 15.2 | 27.6 | 40.9 | 28.3 |
| 23.4 to 26.0 | 0.6 | 7.5 | 18.0 | 33.8 | 49.4 | 31.6 |
| 26.0 to 28.6 | 0.9 | 12.9 | 31.7 | 58.4 | 83.0 | 50.4 |
| 28.6 to 31.2 | 0.8 | 11.5 | 29.0 | 52.0 | 72.8 | 43.6 |
| 31.2 to 33.8 | 0.7 | 9.9 | 24.2 | 44.3 | 66.2 | 37.0 |
| 33.8 to 36.4 | 0.6 | 7.2 | 17.0 | 30.6 | 46.8 | 25.4 |
| 36.4 to 39.0 | 0.8 | 8.1 | 20.6 | 37.3 | 55.3 | 29.6 |
| 39.0 to 41.6 | 1.0 | 8.7 | 22.9 | 44.4 | 62.9 | 33.4 |
| 41.6 to 44.2 | 1.3 | 7.7 | 22.8 | 40.6 | 61.0 | 30.6 |
| 44.2 to 46.8 | 1.2 | 6.9 | 20.5 | 34.3 | 54.3 | 26.0 |
| 46.8 to 49.4 | 1.2 | 5.6 | 15.3 | 25.5 | 40.2 | 19.1 |
| 49.4 to 52.0 | 1.5 | 7.1 | 18.0 | 33.1 | 47.7 | 23.1 |
| 52.0 to 54.6 | 1.1 | 4.3 | 10.8 | 20.1 | 30.4 | 14.3 |
| 54.6 to 57.2 | 0.5 | 5.5 | 14.3 | 27.4 | 39.0 | 19.2 |
| 57.2 to 59.8 | 0.5 | 6.0 | 16.5 | 27.3 | 42.8 | 20.2 |
| 59.8 to 62.4 | 0.9 | 7.9 | 20.7 | 39.1 | 58.1 | 27.1 |
| 62.4 to 65.0 | 0.8 | 6.9 | 18.3 | 32.4 | 47.6 | 22.6 |
| 65.0 to 67.6 | 0.8 | 7.1 | 17.1 | 31.9 | 44.1 | 21.4 |
| 67.6 to 70.2 | 0.9 | 7.2 | 17.0 | 31.4 | 44.3 | 21.1 |
| 70.2 to 72.8 | 1.0 | 5.7 | 14.6 | 26.1 | 37.6 | 17.6 |
| 72.8 to 75.4 | 1.3 | 6.0 | 15.9 | 27.9 | 44.8 | 19.4 |
| 75.4 to 78.0 | 1.5 | 6.6 | 17.8 | 30.8 | 51.6 | 21.9 |
| 78.0 to 80.6 | 1.0 | 4.0 | 11.0 | 18.4 | 30.2 | 13.0 |
| 80.6 to 83.2 | 0.2 | 1.1 | 2.8 | 4.5 | 7.1 | 3.2 |
| 83.2 to 85.8 | 0.0 | 0.1 | 0.4 | 0.5 | 0.8 | 0.4 |
| 85.8 to 88.4 | 0.0 | 0.0 | 0.0 | 0.1 | 0.0 | 0.0 |
| 88.4 to 91.0 | 0.1 | 0.5 | 1.6 | 2.2 | 3.9 | 1.7 |
| 91.0 to 93.6 | 0.2 | 0.8 | 2.4 | 4.8 | 7.1 | 3.1 |
| 93.6 to 96.2 | 0.6 | 1.8 | 5.3 | 9.5 | 14.4 | 6.4 |
| 96.2 to 98.8 | 0.5 | 2.1 | 5.8 | 10.2 | 15.9 | 6.9 |
| 98.8 to 101.4 | 0.2 | 0.9 | 2.4 | 4.6 | 6.7 | 2.9 |
| 101.4 to 104.0 | 0.2 | 0.8 | 2.4 | 3.9 | 6.5 | 2.7 |
| 104.0 to 106.6 | 0.3 | 1.2 | 3.4 | 6.0 | 9.1 | 3.8 |
| 106.6 to 109.2 | 0.0 | 0.0 | 0.0 | 0.0 | 0.1 | 0.0 |
| 109.2 to 111.9 | 0.2 | 0.9 | 2.6 | 4.7 | 7.0 | 2.8 |
| 111.9 to 114.5 | 0.0 | 0.0 | 0.0 | 0.0 | 0.1 | 0.0 |

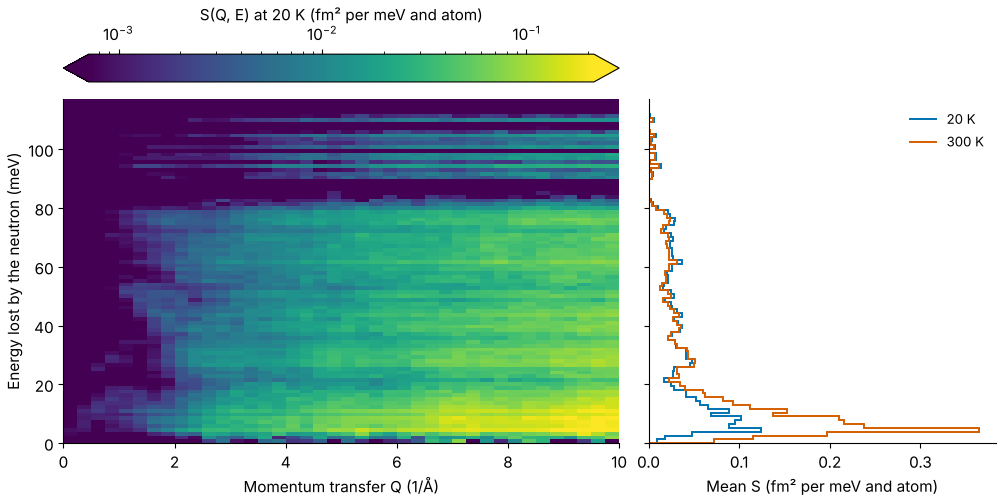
The coherent one-phonon scattering by a powder of ordering F1-1 at 20 K (left, on a logarithmic scale), and its mean over Q from 2 to 10 1/Å at two temperatures (right). The speckle comes from sampling 100 vectors in each shell of Q.

These are the peaks of the mean spectrum at 20 K. A peak is a bin, 1.30 meV wide, that stands over three combined standard errors above the dip between it and any higher one. The search starts after the first bin that lies wholly above 0.1 THz, and at most the ten highest are listed.

| Energy (meV) | THz | S (fm² per meV and atom) | Standard error of S over ten batches of directions |
| --- | --- | --- | --- |
| 4.6 | 1.10 | 0.1240 | ±0.0031 |
| 8.5 | 2.04 | 0.1020 | ±0.0015 |
| 11.1 | 2.67 | 0.0887 | ±0.0013 |
| 28.0 | 6.76 | 0.0477 | ±0.0009 |
| 39.7 | 9.59 | 0.0371 | ±0.0005 |
| 43.6 | 10.54 | 0.0374 | ±0.0008 |
| 50.1 | 12.11 | 0.0281 | ±0.0007 |
| 61.8 | 14.94 | 0.0370 | ±0.0006 |
| 69.6 | 16.82 | 0.0265 | ±0.0006 |
| 76.1 | 18.40 | 0.0294 | ±0.0008 |

## Ordering F1-12

The phonons are the learned potential's, from a supercell of 2925 atoms. In each of 40 shells of Q, 0.25 1/Å thick, 100 vectors were drawn at random. The table gives S(Q, E) in thousandths of fm² per meV and atom, averaged over ranges of Q in 1/Å. Empty rows are skipped. Below the optical modes the scattering comes from few of the vectors, and is the least sure. Warming fills the low modes, but its thermal factor also weakens every one-phonon line, so the warm spectrum can lie under the cold one at high energies.

| Energy (meV) | 20 K, Q 0 to 2 | 20 K, Q 2 to 4 | 20 K, Q 4 to 6 | 20 K, Q 6 to 8 | 20 K, Q 8 to 10 | 300 K, Q 2 to 10 |
| --- | --- | --- | --- | --- | --- | --- |
| 0.0 to 2.6 | 0.2 | 5.9 | 10.1 | 31.8 | 46.9 | 163.3 |
| 2.6 to 5.2 | 1.8 | 23.7 | 52.7 | 103.4 | 151.7 | 289.2 |
| 5.2 to 7.8 | 2.4 | 25.4 | 63.8 | 126.5 | 175.8 | 246.9 |
| 7.8 to 10.4 | 2.3 | 21.6 | 51.8 | 96.6 | 146.1 | 155.6 |
| 10.4 to 13.0 | 2.1 | 20.5 | 52.4 | 97.9 | 140.2 | 133.2 |
| 13.0 to 15.6 | 1.2 | 13.0 | 32.6 | 64.3 | 86.3 | 79.2 |
| 15.6 to 18.2 | 1.2 | 11.3 | 27.3 | 55.5 | 75.3 | 62.5 |
| 18.2 to 20.8 | 0.7 | 8.9 | 22.4 | 40.5 | 55.1 | 43.6 |
| 20.8 to 23.4 | 0.5 | 7.9 | 19.0 | 36.6 | 51.6 | 35.4 |
| 23.4 to 26.0 | 0.5 | 7.2 | 16.2 | 29.7 | 43.8 | 28.6 |
| 26.0 to 28.6 | 0.7 | 9.7 | 24.4 | 42.9 | 61.3 | 38.8 |
| 28.6 to 31.2 | 0.7 | 10.9 | 27.6 | 49.1 | 74.6 | 43.4 |
| 31.2 to 33.8 | 0.6 | 8.9 | 24.2 | 43.0 | 62.4 | 36.4 |
| 33.8 to 36.4 | 0.6 | 7.8 | 21.1 | 36.4 | 56.7 | 31.2 |
| 36.4 to 39.0 | 0.8 | 10.1 | 24.1 | 46.8 | 68.2 | 37.0 |
| 39.0 to 41.6 | 1.1 | 10.1 | 25.8 | 44.9 | 66.3 | 35.3 |
| 41.6 to 44.2 | 1.0 | 6.4 | 18.5 | 32.1 | 46.5 | 24.0 |
| 44.2 to 46.8 | 1.3 | 7.5 | 20.7 | 37.1 | 52.7 | 26.6 |
| 46.8 to 49.4 | 1.1 | 6.0 | 15.6 | 28.1 | 40.3 | 19.8 |
| 49.4 to 52.0 | 1.3 | 5.7 | 14.5 | 28.1 | 41.9 | 19.6 |
| 52.0 to 54.6 | 1.2 | 6.4 | 15.9 | 28.5 | 42.6 | 20.5 |
| 54.6 to 57.2 | 1.0 | 6.2 | 15.8 | 27.5 | 42.1 | 20.3 |
| 57.2 to 59.8 | 0.9 | 7.0 | 18.0 | 32.1 | 49.3 | 23.2 |
| 59.8 to 62.4 | 0.6 | 5.6 | 16.0 | 28.9 | 42.8 | 20.2 |
| 62.4 to 65.0 | 0.6 | 6.1 | 16.1 | 29.8 | 44.5 | 20.8 |
| 65.0 to 67.6 | 0.6 | 6.3 | 15.6 | 28.1 | 44.6 | 20.3 |
| 67.6 to 70.2 | 0.8 | 6.0 | 15.2 | 26.7 | 40.0 | 18.8 |
| 70.2 to 72.8 | 0.9 | 5.6 | 14.1 | 25.5 | 39.8 | 17.9 |
| 72.8 to 75.4 | 0.8 | 5.0 | 12.9 | 23.1 | 35.3 | 15.8 |
| 75.4 to 78.0 | 1.8 | 7.7 | 21.2 | 38.6 | 59.9 | 26.2 |
| 78.0 to 80.6 | 1.1 | 4.6 | 12.3 | 21.9 | 34.1 | 15.1 |
| 80.6 to 83.2 | 0.4 | 2.0 | 5.2 | 8.6 | 15.3 | 6.4 |
| 83.2 to 85.8 | 0.1 | 0.4 | 0.8 | 1.6 | 2.4 | 1.1 |
| 85.8 to 88.4 | 0.1 | 0.6 | 1.6 | 2.7 | 4.9 | 2.0 |
| 88.4 to 91.0 | 0.2 | 0.6 | 1.5 | 2.6 | 4.5 | 1.9 |
| 91.0 to 93.6 | 0.5 | 1.9 | 5.0 | 8.8 | 15.0 | 6.4 |
| 93.6 to 96.2 | 0.4 | 1.2 | 3.7 | 6.8 | 9.1 | 4.3 |
| 96.2 to 98.8 | 0.3 | 1.1 | 3.2 | 5.4 | 8.6 | 3.8 |
| 98.8 to 101.4 | 0.4 | 1.4 | 3.7 | 6.6 | 9.4 | 4.2 |
| 101.4 to 104.0 | 0.4 | 1.6 | 4.1 | 7.5 | 12.5 | 5.1 |
| 104.0 to 106.6 | 0.0 | 0.1 | 0.2 | 0.4 | 0.4 | 0.2 |
| 109.2 to 111.8 | 0.2 | 0.9 | 2.4 | 4.4 | 6.6 | 2.6 |
| 111.8 to 114.4 | 0.0 | 0.0 | 0.1 | 0.1 | 0.1 | 0.1 |

These are the peaks of the mean spectrum at 20 K. A peak is a bin, 1.30 meV wide, that stands over three combined standard errors above the dip between it and any higher one. The search starts after the first bin that lies wholly above 0.1 THz, and at most the ten highest are listed.

| Energy (meV) | THz | S (fm² per meV and atom) | Standard error of S over ten batches of directions |
| --- | --- | --- | --- |
| 7.2 | 1.73 | 0.0984 | ±0.0014 |
| 11.1 | 2.67 | 0.0818 | ±0.0010 |
| 17.6 | 4.24 | 0.0465 | ±0.0004 |
| 31.9 | 7.70 | 0.0428 | ±0.0009 |
| 35.8 | 8.64 | 0.0333 | ±0.0006 |
| 38.4 | 9.27 | 0.0457 | ±0.0007 |
| 44.9 | 10.85 | 0.0326 | ±0.0003 |
| 59.2 | 14.30 | 0.0325 | ±0.0008 |
| 63.1 | 15.25 | 0.0272 | ±0.0004 |
| 77.4 | 18.70 | 0.0340 | ±0.0006 |

## Limits

As a test, six supercells were drawn from the harmonic phonons' own distribution of displacements, with zero-point motion. This is the rms force that the harmonic constants miss in them, as a share of the whole, at the first of 100, 300 and 600 K where it passes 40%. The test's supercell is smaller than the phonons', and has harmonic constants of its own. A large share need not shift an element's mean frequency much.

| T (K) | All atoms of ordering F1-1 | Li | O | Rb | Ag | Sb | Tl |
| --- | --- | --- | --- | --- | --- | --- | --- |
| 600 | 28% | 45% | 28% | 37% | 56% | 26% | 43% |

| T (K) | All atoms of ordering F1-12 | Li | O | Rb | Ag | Sb | Tl |
| --- | --- | --- | --- | --- | --- | --- | --- |
| 300 | 22% | 32% | 21% | 21% | 48% | 21% | 33% |

The bars cover the sampling alone. Incoherent scattering, absorption, scattering by several phonons and the modes' widths are left out, as is which Q and E an instrument can reach. With the force constants interpolated between the supercell's own wave vectors, ordering F1-1 has imaginary modes down to 0.07i THz, which are left out of any sum that meets them. At q = (−1/22, 1/22, 1/11) in the conventional cell's reciprocal axes, interpolation gives 0.07i THz, and a supercell that holds that wave vector gives 0.15 THz. So that mode is an artefact of the interpolation. For Ag in ordering F1-1 56% of the rms force isn't harmonic at 600 K, so that element's motion is rough from there. For Ag in ordering F1-12 48% of the rms force isn't harmonic at 300 K, so that element's motion is rough from there. No separate long-range electric term is added to the phonons, so the splitting of longitudinal from transverse optical modes is missing at Γ and rough near it.
